# Polymorphs under pressure: Mg3Ga2B4O12, polymorph F2

DFT here is VASP in r²SCAN+rVV10.

The nominal charges in Mg3Ga2B4O12 are Mg +2, Ga +3, B +3 and O -2.

## The polymorphs of Mg3Ga2B4O12 under pressure

Pressure favours the denser polymorph, since its free energy rises at a rate equal to its volume. All are counted from F2, which has the lowest free energy at 300 K among those calculated in DFT, though it need not have the lowest static energy. To first order, one that lies ΔF above it and differs in volume by ΔV overtakes it at P = −ΔF/ΔV, where one GPa times one Å³ is 6.2415 meV. The static energy ΔE gives a second estimate, without vibrations or the orderings' entropy.

No new runs are needed for this. A static energy is that of the polymorph's lowest state, as it was relaxed for the ranking in r²SCAN+rVV10, with no spin–orbit coupling, and a volume is the mean over its states by their shares at 300 K. The free energies are those of the polymorphs' ranking, which adds the learned potential's harmonic vibrations and the orderings' entropy to DFT's energies. A relaxation settles a volume only roughly, so a ΔV within a chosen 0.5%, here 0.044 Å³/atom, is taken to leave the crossing unresolved.

| polymorph | volume (Å³/atom) | ΔV (Å³/atom) | ΔF at 300 K (meV/atom) | static ΔE (meV/atom) | crossing at 300 K (GPa) | static crossing (GPa) |
| --- | --- | --- | --- | --- | --- | --- |
| F2 | 8.777 | 0.000 | 0.00 | 0.00 | — | — |
| F1 | 9.863 | +1.086 | +1.32 | +5.27 | none | none |
| F3 | 9.466 | +0.689 | +1.69 | +5.09 | none | none |
| S17 | 9.415 | +0.638 | +3.07 | +7.10 | none | none |
| S22 | 9.297 | +0.520 | +3.24 | +7.01 | none | none |
| S25 | 9.286 | +0.509 | +3.97 | +7.33 | none | none |
| S13 | 9.616 | +0.839 | +4.46 | +8.18 | none | none |
| S58 | 8.917 | +0.140 | +12.81 | +14.15 | none | none |
| S78 | 9.527 | +0.750 | +37.41 | +38.52 | none | none |
| S257 | 10.573 | +1.796 | +44.65 | +51.59 | none | none |

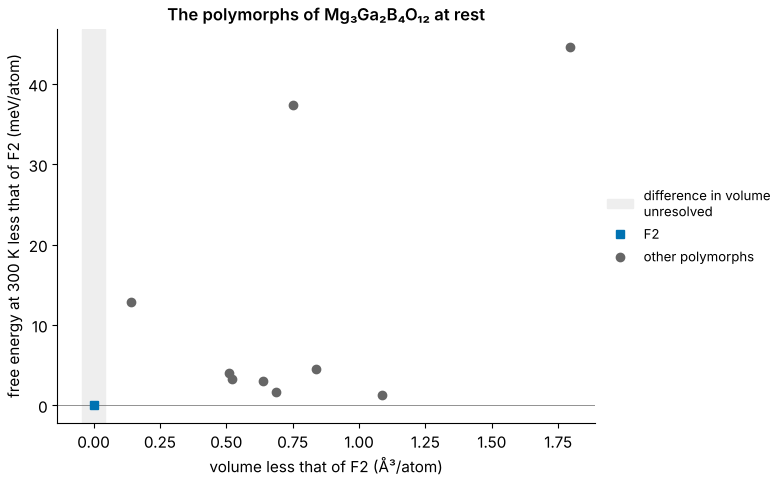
Each polymorph's free energy at 300 K against its static volume, both counted from those of F2. Pressure favours the points to the left.

First order neglects that two polymorphs may compress differently, so it holds only at a pressure that is small beside the bulk modulus. That of F2 is 171.8 GPa, and the order is followed to a fifth of it, 34.4 GPa. No polymorph that is more than 0.5% denser overtakes F2 at 300 K up to 34.4 GPa.

### How far to trust it

The thermal terms are the learned potential's and harmonic, which is poor for a polymorph with soft modes, and nothing here measures their error. The volumes are static ones at rest, so thermal expansion is left out. Only polymorphs that were calculated in DFT are compared, so a denser one that is high at rest would be missed, and so would decomposition into other compounds.
